# The orderings of Ba4SnW3O14 on framework F1

The nominal charges in Ba4SnW3O14 are Ba +2, Sn +2, W +6 and O -2. This lists ways in which its elements can be arranged on one framework, each relaxed, atoms and cell together. These energies come from a learned interatomic potential, not from DFT, and are for static structures at zero pressure.

Framework F1 was taken from state S12. In its cell of 44 atoms, Sn and Ba share sites, which gives 45 arrangements. With the shared sites taken as alike it has space group P1, and 1 symmetry operations map the cell on itself. Symmetry leaves 45 distinct ones, and all were relaxed.

The mean cell, in Å and degrees: a 7.081, b 7.206, c 13.822, α 96.4, β 103.2, γ 100.4
Its other atoms, in fractional coordinates:
W 0.960 0.072 0.489
W 0.161 0.759 0.292
W 0.713 0.303 0.240
W 0.463 0.559 0.994
W 0.660 0.258 0.792
W 0.210 0.800 0.742
O 0.327 0.734 0.034
O 0.919 0.538 0.281
O 0.470 0.156 0.173
O 0.591 0.439 0.328
O 0.371 0.965 0.328
O 0.174 0.261 0.475
O 0.282 0.656 0.412
O 0.818 0.163 0.328
O 0.007 0.854 0.193
O 0.834 0.234 0.137
O 0.250 0.599 0.210
O 0.731 0.865 0.464
O 0.595 0.499 0.108
O 0.035 0.895 0.393
O 0.823 0.245 0.529
O 0.326 0.719 0.638
O 0.090 0.945 0.831
O 0.415 0.028 0.777
O 0.867 0.457 0.829
O 0.668 0.749 0.977
O 0.777 0.129 0.905
O 0.308 0.657 0.830
O 0.499 0.353 0.696
O 0.962 0.667 0.673
O 0.751 0.100 0.709
O 0.227 0.361 0.971
O 0.091 0.011 0.603
O 0.534 0.379 0.898
The shared sites:
1 0.643 0.782 0.265
2 0.052 0.042 0.015
3 0.230 0.259 0.278
4 0.983 0.576 0.486
5 0.986 0.535 0.039
6 0.133 0.278 0.759
7 0.513 0.507 0.533
8 0.722 0.779 0.784
9 0.516 0.056 0.990
10 0.460 0.000 0.523

Each line gives the elements on the shared sites in that order, the space group before relaxing if it isn't P1, the number of arrangements that symmetry makes the same as this one, the relaxed volume in Å³/atom, and the energy in meV per atom above the lowest state of Ba4SnW3O14 that the search found. 

Ba Sn Ba Sn Ba Ba Ba Ba Ba Ba, ×1, 15.37, +15.9
Ba Ba Sn Ba Ba Ba Ba Ba Ba Sn, ×1, 15.10, +62.0
Ba Ba Ba Ba Ba Ba Sn Sn Ba Ba, ×1, 15.17, +33.5
Ba Ba Ba Sn Ba Ba Ba Ba Sn Ba, ×1, 14.76, +29.4
Ba Ba Ba Ba Sn Ba Ba Ba Ba Sn, ×1, 15.35, +47.5
Ba Ba Ba Ba Ba Ba Sn Ba Sn Ba, ×1, 15.00, +13.6
Ba Ba Ba Sn Ba Ba Ba Sn Ba Ba, ×1, 14.92, +47.5
Ba Sn Ba Ba Ba Ba Sn Ba Ba Ba, ×1, 15.58, +4.5
Ba Ba Ba Sn Ba Sn Ba Ba Ba Ba, ×1, 14.83, +59.4
Sn Ba Ba Ba Ba Ba Ba Ba Ba Sn, ×1, 15.23, +66.7
Ba Ba Ba Ba Ba Sn Sn Ba Ba Ba, ×1, 14.98, +47.6
Ba Ba Sn Ba Ba Sn Ba Ba Ba Ba, ×1, 15.04, +75.7
Ba Ba Ba Ba Sn Sn Ba Ba Ba Ba, ×1, 15.22, +66.7
Sn Ba Ba Ba Ba Ba Ba Ba Sn Ba, ×1, 14.83, +59.4
Sn Sn Ba Ba Ba Ba Ba Ba Ba Ba, ×1, 15.40, +50.1
Sn Ba Ba Ba Ba Ba Ba Sn Ba Ba, ×1, 15.01, +69.7
Ba Ba Ba Ba Sn Ba Ba Ba Sn Ba, ×1, 14.86, +51.6
Sn Ba Ba Ba Ba Sn Ba Ba Ba Ba, ×1, 15.02, +86.8
Ba Ba Ba Sn Ba Ba Ba Ba Ba Sn, ×1, 14.93, +46.9
Ba Ba Sn Ba Ba Ba Ba Ba Sn Ba, ×1, 14.88, +45.3
Ba Sn Sn Ba Ba Ba Ba Ba Ba Ba, ×1, 15.39, +41.8
Ba Sn Ba Ba Sn Ba Ba Ba Ba Ba, ×1, 15.37, +44.5
Ba Ba Ba Ba Sn Ba Ba Sn Ba Ba, ×1, 15.14, +60.5
Ba Ba Ba Ba Ba Ba Sn Ba Ba Sn, ×1, 15.13, +34.4
Ba Ba Sn Ba Ba Ba Ba Sn Ba Ba, ×1, 15.36, +47.5
Ba Ba Ba Ba Ba Sn Ba Sn Ba Ba, ×1, 15.02, +69.5
Sn Ba Sn Ba Ba Ba Ba Ba Ba Ba, ×1, 15.02, +69.5
Ba Ba Ba Ba Ba Sn Ba Ba Sn Ba, ×1, 14.85, +57.8
Sn Ba Ba Ba Sn Ba Ba Ba Ba Ba, ×1, 15.16, +73.2
Ba Sn Ba Ba Ba Sn Ba Ba Ba Ba, ×1, 15.42, +48.5
Ba Sn Ba Ba Ba Ba Ba Sn Ba Ba, ×1, 15.39, +38.5
Ba Ba Ba Ba Ba Ba Ba Sn Sn Ba, ×1, 14.89, +42.2
Ba Ba Ba Sn Ba Ba Sn Ba Ba Ba, ×1, 14.98, +41.9
Ba Ba Sn Ba Sn Ba Ba Ba Ba Ba, ×1, 15.12, +61.4
Ba Sn Ba Ba Ba Ba Ba Ba Sn Ba, ×1, 15.13, +31.5
Ba Ba Ba Ba Sn Ba Sn Ba Ba Ba, ×1, 15.40, +28.2
Ba Ba Ba Ba Ba Ba Ba Sn Ba Sn, ×1, 15.42, +51.4
Ba Ba Sn Ba Ba Ba Sn Ba Ba Ba, ×1, 15.07, +27.7
Ba Sn Ba Ba Ba Ba Ba Ba Ba Sn, ×1, 15.44, +27.3
Ba Ba Sn Sn Ba Ba Ba Ba Ba Ba, ×1, 14.89, +42.2
Ba Ba Ba Ba Ba Ba Ba Ba Sn Sn, ×1, 14.96, +41.1
Ba Ba Ba Sn Sn Ba Ba Ba Ba Ba, ×1, 14.94, +47.3
Sn Ba Ba Ba Ba Ba Sn Ba Ba Ba, ×1, 15.21, +39.3
Ba Ba Ba Ba Ba Sn Ba Ba Ba Sn, ×1, 15.03, +72.0
Sn Ba Ba Sn Ba Ba Ba Ba Ba Ba, ×1, 14.85, +57.8

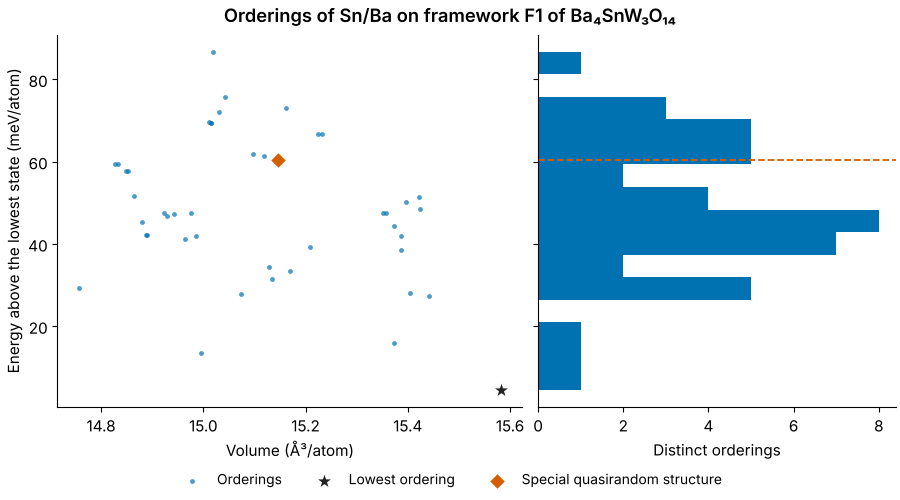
The 45 distinct orderings of Sn/Ba in the 44-atom cell of framework F1 lie from +4.5 to +86.8 meV/atom once relaxed. The special quasirandom structure lies at +60.4. The mean over all arrangements is +48.4.
